# Growing a film: the amorphous limit and substrates: K6Rb6Tl6Hg7Au7F32, polymorph F1

The nominal charges in K6Rb6Tl6Hg7Au7F32 are K +1, Rb +1, Tl +1, Hg +1, Au +1 and F -1.

Five copies of S1, of 128 atoms each, were melted in the learned potential at 2000 K, which is superheated and no melting point, and held there for 8 ps. Each liquid was relaxed as it stood, and also cooled from 1500 to 400 K at 34.4 K/ps and then relaxed.

To melt it, the crystal was expanded and heated in steps. The slowest element's mean square displacement in each step, as the median of the five, and then in each held liquid over its second half:
```
1200 K  2.57 Å²
1600 K  3.23 Å²
2000 K  7.72 Å²
in the liquids: 16.0 9.1 10.2 11.6 8.8 Å²
```

Energies in meV/atom at 0 K. Strongest Bragg peak (S1 has 0.30; above 0.5 not counted as a glass, a test that a recrystallised sample would pass here). Share of the nominal anions bonded to another one.
```
melt  quench   E - E(S1)  V/V(S1)  Bragg peak  paired anions
   1  at once      +67.3     1.06        0.12           0.00
   2  at once      +65.1     1.04        0.19           0.00
   3  at once      +86.8     1.11        0.13           0.00
   4  at once      +78.3     1.04        0.19           0.00
   5  at once      +62.2     1.04        0.15           0.00
   1  cooled       +55.7     1.05        0.12           0.00
   2  cooled       +40.5     1.04        0.14           0.00
   3  cooled       +41.4     1.04        0.16           0.00
   4  cooled       +44.7     1.06        0.14           0.00
   5  cooled       +31.8     1.00        0.14           0.00
at once: 5 glasses, lowest +62.2, mean +71.9, standard deviation 10.3
cooled: 5 glasses, lowest +31.8, mean +42.8, standard deviation 8.6
```

The samples are small and were cooled in picoseconds, so a real amorphous film would lie lower, and the limit is an upper bound. The standard deviation is between melts, and leaves out the error of the potential. Only lattices were compared, with nothing calculated of the interface or of reactions at it. Matches in large cells often arise by chance.

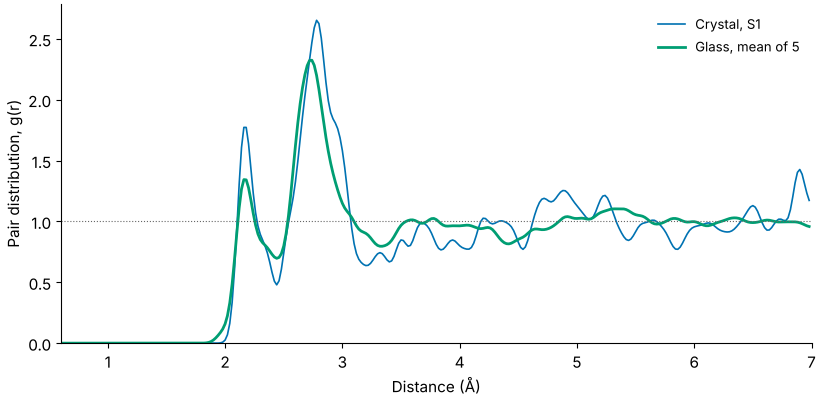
The pair distribution of all atoms in S1 and in the cooled glasses, broadened by 0.05 Å.

Each close polymorph's matches follow. Planes are indexed in the conventional cell on the first line, and a positive strain stretches the film.

```
F1: P1, a b c 6.853 11.232 16.830, angles 71.4 80.2 85.5, from DFT, at this ordering's positions with shared sites taken as one
substrate  face        film plane  cells, film:substrate  area (Å²)  film's strains (%)
Ge         (1 1 0)     (0 1 0)                       1:5      113.0  +1.97 -2.47
GaAs       (1 1 0)     (0 1 0)                       1:5      112.8  +1.89 -2.55
KTaO3      (1 1 0)     (0 1 0)                       1:5      112.1  +1.56 -2.86
substrates that match: 3 of 29
```

```
S103: P1, a b c 6.924 11.235 16.876, angles 107.1 101.7 92.6, from DFT
substrates that match: 0 of 29
```

```
S57: P1, a b c 6.857 11.194 16.830, angles 74.5 78.6 84.4, from DFT
substrates that match: 0 of 29
```

```
S36: P1, a b c 6.940 11.101 16.542, angles 74.8 80.4 83.4, from DFT
substrate  face        film plane  cells, film:substrate  area (Å²)  film's strains (%)
Ge         (1 1 0)     (0 1 0)                       1:5      113.0  +1.36 -1.47
GaAs       (1 1 0)     (0 1 0)                       1:5      112.8  +1.27 -1.55
KTaO3      (1 1 0)     (0 1 0)                       1:5      112.1  +0.95 -1.86
substrates that match: 3 of 29
```

```
S82: P1, a b c 6.896 11.142 16.950, angles 108.6 98.2 95.6, from DFT
substrate  face        film plane  cells, film:substrate  area (Å²)  film's strains (%)
Ge         (1 1 0)     (0 1 0)                       1:5      113.0  +0.47 -2.75
GaAs       (1 1 0)     (0 1 0)                       1:5      112.8  +0.38 -2.83
substrates that match: 2 of 29
```

```
S95: P1, a b c 6.853 11.182 16.998, angles 72.9 78.8 83.6, from DFT
substrates that match: 0 of 29
```

```
S73: P1, a b c 6.885 11.253 17.054, angles 71.4 79.8 84.1, from DFT
substrates that match: 0 of 29
```

```
S48: P1, a b c 6.969 11.132 16.770, angles 73.6 82.1 83.5, from DFT
substrate  face        film plane  cells, film:substrate  area (Å²)  film's strains (%)
Ge         (1 1 0)     (0 1 0)                       1:5      113.0  -0.63 -1.73
GaAs       (1 1 0)     (0 1 0)                       1:5      112.8  -0.71 -1.82
KTaO3      (1 1 0)     (0 1 0)                       1:5      112.1  -1.03 -2.13
substrates that match: 3 of 29
```

Those substrates' conventional cells, in Å, as relaxed in r²SCAN+rVV10:
```
Ge       Fd-3m     5.654 5.654 5.654
GaAs     F-43m     5.649 5.649 5.649
KTaO3    Pm-3m     3.982 3.982 3.982
```
